# Powder patterns and thermal motion: CsRbZn3AuH9, polymorph S15

DFT here is VASP in r²SCAN+rVV10.

The nominal charges in CsRbZn3AuH9 are Cs +1, Rb +1, Zn +2, Au +1 and H -1.

The phonons here are calculated in the learned interatomic potential that was used for the structure search.

A powder pattern is how a laboratory would recognise the phase. The lines' places follow from the cell by Bragg's law, λ = 2d sin θ, and their strengths from the structure factor F = Σ f·exp(−2π² g·U·g)·exp(2πi g·r), summed over the atoms. Here g is the reciprocal vector of length 1/d, r an atom's place, U its tensor of mean square displacements, and f its scattering strength. For X-rays f starts at the atomic number and falls with sin θ/λ, and for neutrons it's a fixed length, which doesn't grow with the atomic number. Both come from standard tables for neutral, natural atoms. The wavelength is set to λ = 1.5406 Å (copper Kα₁) throughout.

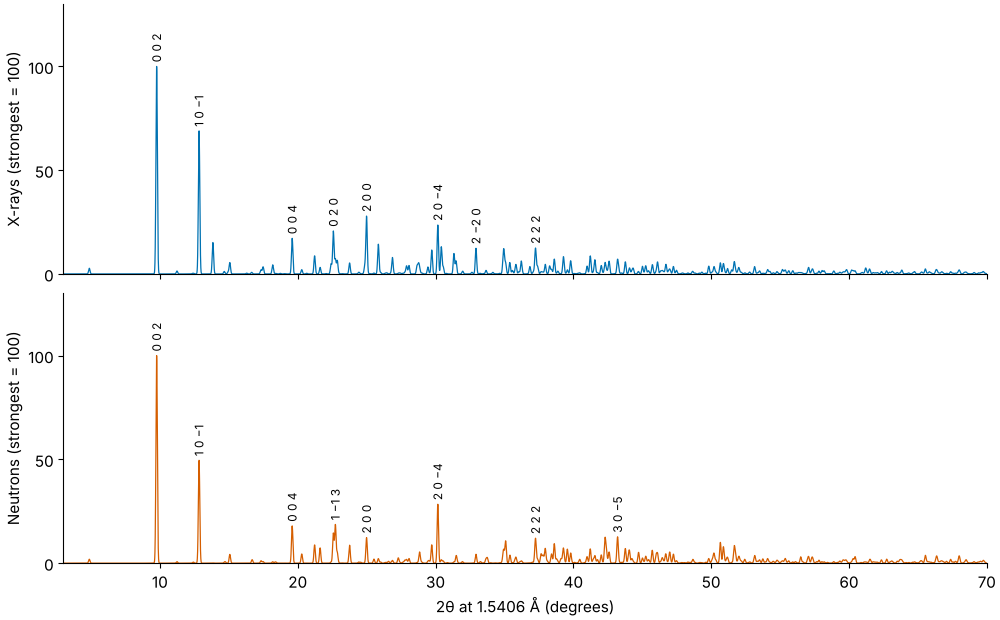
The calculated powder pattern of S15, for X-rays (top) and neutrons (bottom). Lines are given a full width of 0.12°, and some strong peaks are labelled, in the conventional cell of S15, by the reflection that adds the most at their top.

## Polymorph S15

DFT's static cell, in P1, has a = 7.076, b = 7.803 and c = 17.865 Å, with α = 91.6°, β = 97.6° and γ = 93.1°. The thermal strain comes from the learned potential's phonons in twelve strained cells. To first order it is the elastic compliance times Σ E·γ/V, where E is a mode's energy with its zero-point part, γ its Grüneisen tensor and V the volume. At 300 K that gives 1.36%, 1.00% and 1.94% along a, b and c. The cell then has a = 7.173, b = 7.882 and c = 18.216 Å, with α = 91.0°, β = 96.2° and γ = 93.1°, which is 4.8% larger in volume. The fractional coordinates are left as DFT's.

### Thermal motion

An atom of mass m has U = Σ E·e·e*/(m·ω²), averaged over the mesh's wave vectors and summed over the branches, where E is a mode's energy with its zero-point part and e the atom's part of its eigenvector. These come from the learned potential's harmonic phonons, on a mesh of 10×8×4. A finite mesh misses a little of the longest waves' motion. At 300 K the distinct sites have the following, in Å², with B = 8π²U for the mean.

| Element and Wyckoff letter | x | y | z | Least U | Middle | Greatest | Mean U | B |
| --- | --- | --- | --- | --- | --- | --- | --- | --- |
| H a | 0.7617 | 0.4051 | 0.6678 | 0.0685 | 0.1188 | 0.1295 | 0.1056 | 8.34 |
| H a | 0.9488 | 0.6579 | 0.7729 | 0.1029 | 0.1896 | 0.2493 | 0.1806 | 14.26 |
| H a | 0.7783 | 0.0220 | 0.7177 | 0.0540 | 0.0820 | 0.8513 | 0.3291 | 25.98 |
| H a | 0.8986 | 0.5883 | 0.7921 | 0.0814 | 0.1982 | 0.2137 | 0.1645 | 12.99 |
| H a | 0.7182 | 0.3433 | 0.6931 | 0.0819 | 0.1131 | 0.1852 | 0.1267 | 10.01 |
| H a | 0.8321 | 0.9719 | 0.6917 | 0.0556 | 0.0907 | 0.6840 | 0.2767 | 21.85 |
| H a | 0.1273 | 0.8553 | 0.6613 | 0.0288 | 0.0408 | 0.0580 | 0.0425 | 3.36 |
| H a | 0.1083 | 0.5158 | 0.6287 | 0.0258 | 0.0359 | 0.0695 | 0.0437 | 3.45 |
| H a | 0.4509 | 0.9519 | 0.6004 | 0.0385 | 0.0416 | 0.0891 | 0.0564 | 4.45 |
| H a | 0.4968 | 0.0799 | 0.7832 | 0.0282 | 0.0372 | 0.0520 | 0.0391 | 3.09 |
| H a | 0.5206 | 0.4193 | 0.8152 | 0.0251 | 0.0351 | 0.0565 | 0.0389 | 3.07 |
| H a | 0.1816 | 0.9880 | 0.8523 | 0.0350 | 0.0428 | 0.0633 | 0.0470 | 3.71 |
| H a | 0.1337 | 0.1595 | 0.5864 | 0.0247 | 0.0383 | 0.1166 | 0.0599 | 4.73 |
| H a | 0.7743 | 0.6862 | 0.6032 | 0.0275 | 0.0698 | 0.1053 | 0.0675 | 5.33 |
| H a | 0.4254 | 0.4977 | 0.5654 | 0.0289 | 0.0450 | 0.0565 | 0.0434 | 3.43 |
| H a | 0.4931 | 0.7765 | 0.8572 | 0.0242 | 0.0360 | 0.0963 | 0.0522 | 4.12 |
| H a | 0.8566 | 0.2465 | 0.8358 | 0.0268 | 0.0645 | 0.0929 | 0.0614 | 4.85 |
| H a | 0.2206 | 0.4490 | 0.8884 | 0.0285 | 0.0401 | 0.0517 | 0.0401 | 3.17 |
| H a | 0.2578 | 0.3518 | 0.1478 | 0.1013 | 0.1903 | 0.2629 | 0.1849 | 14.60 |
| H a | 0.4547 | 0.5985 | 0.2549 | 0.0991 | 0.1328 | 0.2062 | 0.1460 | 11.53 |
| H a | 0.3517 | 0.9511 | 0.2641 | 0.0644 | 0.0802 | 0.5361 | 0.2269 | 17.92 |
| H a | 0.4095 | 0.5373 | 0.2799 | 0.0909 | 0.1072 | 0.1625 | 0.1202 | 9.49 |
| H a | 0.2074 | 0.2819 | 0.1670 | 0.1257 | 0.2264 | 0.2541 | 0.2021 | 15.96 |
| H a | 0.4047 | 0.9041 | 0.2368 | 0.0606 | 0.0703 | 0.6968 | 0.2759 | 21.78 |
| H a | 0.6313 | 0.8621 | 0.1499 | 0.0286 | 0.0358 | 0.0535 | 0.0393 | 3.10 |
| H a | 0.6060 | 0.5223 | 0.1176 | 0.0253 | 0.0357 | 0.0566 | 0.0392 | 3.09 |
| H a | 0.9464 | 0.9656 | 0.0854 | 0.0359 | 0.0428 | 0.0748 | 0.0512 | 4.04 |
| H a | 0.0715 | 0.0789 | 0.2927 | 0.0299 | 0.0400 | 0.0650 | 0.0450 | 3.55 |
| H a | 0.0877 | 0.4184 | 0.3260 | 0.0262 | 0.0377 | 0.0695 | 0.0445 | 3.51 |
| H a | 0.7478 | 0.9643 | 0.3460 | 0.0387 | 0.0415 | 0.1490 | 0.0764 | 6.03 |
| H a | 0.6235 | 0.1634 | 0.0758 | 0.0238 | 0.0364 | 0.1089 | 0.0564 | 4.45 |
| H a | 0.2726 | 0.6994 | 0.0962 | 0.0267 | 0.0672 | 0.1087 | 0.0675 | 5.33 |
| H a | 0.9082 | 0.4911 | 0.0462 | 0.0291 | 0.0405 | 0.0524 | 0.0407 | 3.21 |
| H a | 0.0758 | 0.7757 | 0.3686 | 0.0241 | 0.0393 | 0.1554 | 0.0730 | 5.76 |
| H a | 0.4211 | 0.2462 | 0.3539 | 0.0277 | 0.0730 | 0.1395 | 0.0800 | 6.32 |
| H a | 0.7697 | 0.4396 | 0.3882 | 0.0298 | 0.0453 | 0.0599 | 0.0450 | 3.55 |
| Zn a | 0.2237 | 0.9455 | 0.5868 | 0.0161 | 0.0198 | 0.0357 | 0.0238 | 1.88 |
| Zn a | 0.9959 | 0.6960 | 0.6000 | 0.0175 | 0.0244 | 0.0305 | 0.0241 | 1.91 |
| Zn a | 0.1986 | 0.4855 | 0.5405 | 0.0168 | 0.0179 | 0.0237 | 0.0194 | 1.54 |
| Zn a | 0.4101 | 0.9926 | 0.8610 | 0.0149 | 0.0189 | 0.0295 | 0.0211 | 1.67 |
| Zn a | 0.4498 | 0.4530 | 0.9071 | 0.0154 | 0.0179 | 0.0231 | 0.0188 | 1.49 |
| Zn a | 0.6361 | 0.2394 | 0.8413 | 0.0164 | 0.0223 | 0.0275 | 0.0221 | 1.74 |
| Zn a | 0.7177 | 0.9501 | 0.0720 | 0.0147 | 0.0189 | 0.0325 | 0.0220 | 1.74 |
| Zn a | 0.4932 | 0.7025 | 0.0921 | 0.0167 | 0.0229 | 0.0286 | 0.0227 | 1.79 |
| Zn a | 0.6793 | 0.4896 | 0.0260 | 0.0153 | 0.0179 | 0.0241 | 0.0191 | 1.51 |
| Zn a | 0.9737 | 0.9869 | 0.3672 | 0.0156 | 0.0202 | 0.0459 | 0.0272 | 2.15 |
| Zn a | 0.9960 | 0.4479 | 0.4142 | 0.0166 | 0.0179 | 0.0258 | 0.0201 | 1.59 |
| Zn a | 0.1985 | 0.2389 | 0.3541 | 0.0177 | 0.0269 | 0.0318 | 0.0255 | 2.01 |
| Rb a | 0.0505 | 0.7301 | 0.9490 | 0.0237 | 0.0276 | 0.0522 | 0.0345 | 2.72 |
| Rb a | 0.5129 | 0.6945 | 0.7048 | 0.0221 | 0.0315 | 0.0380 | 0.0305 | 2.41 |
| Rb a | 0.0822 | 0.2141 | 0.9866 | 0.0233 | 0.0271 | 0.0574 | 0.0359 | 2.84 |
| Rb a | 0.1356 | 0.2555 | 0.7423 | 0.0212 | 0.0288 | 0.0363 | 0.0288 | 2.27 |
| Cs a | 0.5535 | 0.7201 | 0.4412 | 0.0253 | 0.0336 | 0.0632 | 0.0407 | 3.22 |
| Cs a | 0.0046 | 0.6858 | 0.2035 | 0.0200 | 0.0291 | 0.0317 | 0.0270 | 2.13 |
| Cs a | 0.6397 | 0.2148 | 0.5127 | 0.0264 | 0.0334 | 0.0644 | 0.0414 | 3.27 |
| Cs a | 0.6737 | 0.2419 | 0.2386 | 0.0212 | 0.0282 | 0.0391 | 0.0295 | 2.33 |
| Au a | 0.5733 | 0.1699 | 0.9782 | 0.0119 | 0.0159 | 0.0210 | 0.0162 | 1.28 |
| Au a | 0.5564 | 0.7728 | 0.9547 | 0.0119 | 0.0163 | 0.0201 | 0.0161 | 1.27 |
| Au a | 0.1093 | 0.1660 | 0.4878 | 0.0128 | 0.0173 | 0.0222 | 0.0174 | 1.38 |
| Au a | 0.0841 | 0.7668 | 0.4664 | 0.0128 | 0.0165 | 0.0244 | 0.0179 | 1.41 |

| T (K) | Mean U of H | Mean U of Zn | Mean U of Rb | Mean U of Cs | Mean U of Au |
| --- | --- | --- | --- | --- | --- |
| 0 | 0.0369 | 0.0027 | 0.0035 | 0.0029 | 0.0015 |
| 100 | 0.0502 | 0.0079 | 0.0112 | 0.0118 | 0.0058 |
| 200 | 0.0735 | 0.0149 | 0.0218 | 0.0232 | 0.0113 |
| 300 | 0.0997 | 0.0222 | 0.0324 | 0.0347 | 0.0169 |
| 400 | 0.1273 | 0.0294 | 0.0432 | 0.0461 | 0.0225 |
| 600 | 0.1841 | 0.0440 | 0.0646 | 0.0692 | 0.0337 |
| 900 | 0.2713 | 0.0660 | 0.0969 | 0.1037 | 0.0506 |

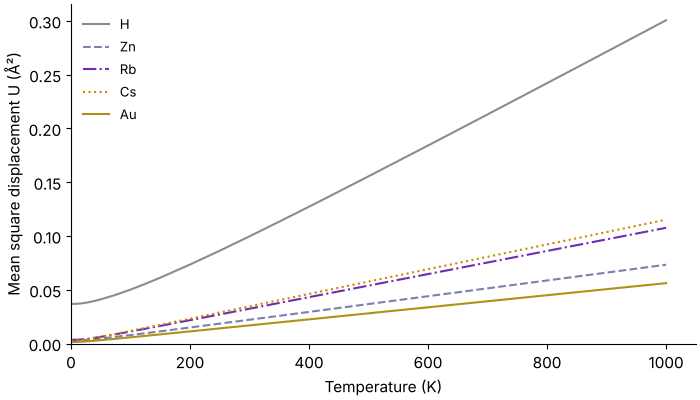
The harmonic mean square displacement along one direction in S15, averaged over directions and over each element's atoms. What remains at 0 K is zero-point motion.

### The strongest X-ray line, worked through

For 0 0 2, d = 9.0519 Å, so 2θ = 9.76° and sin θ/λ = 0.0552 per Å. Each element's sum is over its atoms in the calculated cell of 60, and holds their phases and thermal factors.

| Element | f (electrons) | Sum, real part | Imaginary part |
| --- | --- | --- | --- |
| H | 0.95 | −9.980 | 3.386 |
| Zn | 29.29 | 3.517 | −1.304 |
| Rb | 35.78 | −0.059 | −0.127 |
| Cs | 53.27 | −0.110 | 0.182 |
| Au | 77.72 | 3.691 | −1.366 |

Adding f times each sum gives |F| = 396.4 electrons. The line's strength is |F|² times the number of equivalent reflections, 2, times the Lorentz and polarisation factor (1 + cos²2θ)/(sin²θ·cos θ) = 273.2. Neutrons have the same form without the factor 1 + cos²2θ.

### Lines

From 2θ = 3.1° to 70°, 166 distinct reflections reach 1% of the strongest for X-rays or for neutrons. These are the 150 strongest. Reflections that overlap are listed apart.

| h k l | d (Å) | 2θ (°) | Equivalents | X-ray F (electrons) | X-ray strength (strongest = 100) | Neutron F (fm) | Neutron strength (strongest = 100) |
| --- | --- | --- | --- | --- | --- | --- | --- |
| 0 0 1 | 18.1038 | 4.88 | 2 | 32.7 | 2.7 | 6.2 | 1.9 |
| 0 0 2 | 9.0519 | 9.76 | 2 | 396.4 | 100.0 | 89.7 | 100.0 |
| 0 1 0 | 7.8679 | 11.24 | 2 | 54.4 | 1.4 | 8.8 | 0.7 |
| 1 0 −1 | 6.8878 | 12.84 | 2 | 434.3 | 69.0 | 82.9 | 49.6 |
| 1 0 1 | 6.3908 | 13.85 | 2 | 219.6 | 15.1 | 3.7 | 0.1 |
| 0 0 3 | 6.0346 | 14.67 | 2 | 66.0 | 1.2 | 6.7 | 0.2 |
| 0 1 2 | 5.8724 | 15.07 | 2 | 143.6 | 5.4 | 28.3 | 4.2 |
| −1 1 1 | 5.3059 | 16.70 | 2 | 23.8 | 0.1 | 19.4 | 1.6 |
| 1 −1 1 | 5.1107 | 17.34 | 2 | 98.7 | 1.9 | 17.0 | 1.2 |
| 1 1 −1 | 5.0673 | 17.49 | 2 | 132.5 | 3.4 | 14.0 | 0.8 |
| 1 0 −3 | 4.8748 | 18.18 | 2 | 156.1 | 4.4 | 13.4 | 0.7 |
| 0 0 4 | 4.5259 | 19.60 | 2 | 329.8 | 16.8 | 75.4 | 17.8 |
| 1 0 3 | 4.3727 | 20.29 | 2 | 119.9 | 2.1 | 38.8 | 4.4 |
| −1 1 3 | 4.1825 | 21.23 | 2 | 258.5 | 8.7 | 57.1 | 8.8 |
| 1 1 −3 | 4.1062 | 21.62 | 2 | 158.7 | 3.2 | 53.2 | 7.3 |
| 0 1 −4 | 3.9624 | 22.42 | 2 | 203.8 | 4.8 | 14.9 | 0.5 |
| 0 2 0 | 3.9339 | 22.58 | 2 | 423.5 | 20.6 | 77.4 | 14.3 |
| 1 −1 3 | 3.9085 | 22.73 | 2 | 248.2 | 7.0 | 88.3 | 18.3 |
| 0 1 4 | 3.8851 | 22.87 | 2 | 239.1 | 6.4 | 46.1 | 4.9 |
| 1 1 3 | 3.7412 | 23.76 | 2 | 226.5 | 5.3 | 63.3 | 8.6 |
| 0 2 2 | 3.5783 | 24.86 | 2 | 190.2 | 3.4 | 1.0 | 0.0 |
| 2 0 0 | 3.5596 | 25.00 | 2 | 541.5 | 27.2 | 79.0 | 12.2 |
| −1 2 1 | 3.4864 | 25.53 | 2 | 69.0 | 0.4 | 32.3 | 2.0 |
| 2 0 −2 | 3.4439 | 25.85 | 2 | 400.0 | 13.8 | 34.2 | 2.2 |
| 2 −1 0 | 3.3148 | 26.87 | 2 | 300.4 | 7.2 | 25.6 | 1.1 |
| 1 2 1 | 3.2650 | 27.29 | 2 | 34.2 | 0.1 | 35.9 | 2.1 |
| 2 0 2 | 3.1954 | 27.90 | 2 | 228.1 | 3.8 | 33.0 | 1.7 |
| 2 1 0 | 3.1760 | 28.07 | 2 | 236.3 | 4.1 | 37.6 | 2.2 |
| −1 1 5 | 3.1126 | 28.66 | 2 | 228.9 | 3.6 | 13.6 | 0.3 |
| 2 1 −2 | 3.1025 | 28.75 | 2 | 181.4 | 2.3 | 11.0 | 0.2 |
| 1 1 −5 | 3.0997 | 28.78 | 2 | 178.8 | 2.2 | 2.8 | 0.0 |
| 1 0 5 | 3.0931 | 28.84 | 2 | 157.9 | 1.7 | 53.5 | 4.3 |
| 1 2 −3 | 3.0311 | 29.44 | 2 | 224.7 | 3.3 | 21.8 | 0.7 |
| 0 2 −4 | 3.0032 | 29.72 | 2 | 379.0 | 9.2 | 78.3 | 8.6 |
| 1 −2 3 | 3.0024 | 29.73 | 2 | 190.2 | 2.3 | 10.9 | 0.2 |
| 2 0 −4 | 2.9602 | 30.17 | 2 | 615.1 | 23.6 | 143.9 | 28.4 |
| 0 2 4 | 2.9362 | 30.42 | 2 | 460.0 | 12.9 | 34.0 | 1.6 |
| 1 −1 5 | 2.9230 | 30.56 | 2 | 231.7 | 3.2 | 27.0 | 1.0 |
| 1 2 3 | 2.8525 | 31.33 | 2 | 412.9 | 9.8 | 22.1 | 0.6 |
| 0 1 −6 | 2.8389 | 31.49 | 2 | 325.5 | 6.0 | 38.8 | 1.9 |
| 1 1 5 | 2.8363 | 31.52 | 2 | 67.4 | 0.3 | 38.7 | 1.9 |
| 2 −2 0 | 2.7175 | 32.93 | 2 | 476.3 | 11.7 | 58.7 | 4.0 |
| 2 −2 1 | 2.6610 | 33.65 | 2 | 107.6 | 0.6 | 35.5 | 1.4 |
| −2 2 2 | 2.6530 | 33.76 | 2 | 5.5 | 0.0 | 46.6 | 2.4 |
| 2 2 0 | 2.5678 | 34.91 | 2 | 388.7 | 6.9 | 61.4 | 3.9 |
| 2 −1 4 | 2.5635 | 34.97 | 2 | 394.0 | 7.0 | 52.4 | 2.9 |
| 2 −2 2 | 2.5553 | 35.09 | 2 | 310.2 | 4.3 | 99.9 | 10.3 |
| 0 3 −2 | 2.5345 | 35.39 | 2 | 351.0 | 5.4 | 20.2 | 0.4 |
| 2 2 −2 | 2.5337 | 35.40 | 2 | 44.1 | 0.1 | 58.3 | 3.5 |
| 1 0 −7 | 2.5212 | 35.58 | 2 | 195.8 | 1.7 | 14.0 | 0.2 |
| 0 3 2 | 2.5038 | 35.84 | 2 | 315.5 | 4.3 | 50.8 | 2.6 |
| 1 −3 1 | 2.4783 | 36.22 | 2 | 354.5 | 5.3 | 2.3 | 0.0 |
| 2 0 −6 | 2.4374 | 36.85 | 2 | 294.2 | 3.5 | 9.7 | 0.1 |
| 1 3 −1 | 2.4140 | 37.22 | 2 | 183.0 | 1.3 | 32.5 | 1.0 |
| 2 2 2 | 2.4115 | 37.26 | 2 | 532.0 | 11.1 | 109.3 | 11.1 |
| −2 2 4 | 2.4031 | 37.39 | 2 | 270.8 | 2.9 | 20.8 | 0.4 |
| 1 1 −7 | 2.4024 | 37.40 | 2 | 97.1 | 0.4 | 39.9 | 1.5 |
| 3 0 −1 | 2.3870 | 37.65 | 2 | 158.3 | 1.0 | 67.6 | 4.2 |
| 1 2 5 | 2.3809 | 37.75 | 2 | 108.3 | 0.4 | 41.3 | 1.5 |
| 1 3 1 | 2.3774 | 37.81 | 2 | 125.5 | 0.6 | 54.3 | 2.7 |
| 0 2 6 | 2.3683 | 37.96 | 2 | 349.1 | 4.6 | 87.6 | 6.9 |
| 1 0 7 | 2.3495 | 38.28 | 2 | 320.8 | 3.8 | 11.7 | 0.1 |
| −2 1 6 | 2.3419 | 38.41 | 2 | 218.9 | 1.8 | 63.0 | 3.5 |
| 2 −1 5 | 2.3394 | 38.45 | 2 | 120.3 | 0.5 | 37.7 | 1.2 |
| −1 3 3 | 2.3297 | 38.62 | 2 | 370.2 | 5.0 | 103.3 | 9.3 |
| 2 2 −4 | 2.3294 | 38.62 | 2 | 241.1 | 2.1 | 10.4 | 0.1 |
| 3 0 1 | 2.3204 | 38.78 | 2 | 63.1 | 0.1 | 47.2 | 1.9 |
| 2 1 −6 | 2.3148 | 38.87 | 2 | 192.1 | 1.3 | 26.5 | 0.6 |
| 1 −3 3 | 2.3020 | 39.10 | 2 | 34.5 | 0.0 | 47.5 | 1.9 |
| 3 0 −3 | 2.2959 | 39.21 | 2 | 61.3 | 0.1 | 37.4 | 1.2 |
| 0 3 −4 | 2.2919 | 39.28 | 2 | 460.0 | 7.4 | 86.4 | 6.3 |
| 1 −1 7 | 2.2760 | 39.56 | 2 | 239.5 | 2.0 | 90.0 | 6.7 |
| 0 0 8 | 2.2630 | 39.80 | 2 | 347.3 | 4.1 | 51.7 | 2.2 |
| 2 −2 4 | 2.2629 | 39.80 | 2 | 238.1 | 1.9 | 38.8 | 1.2 |
| 3 −1 1 | 2.2618 | 39.82 | 2 | 103.5 | 0.4 | 43.0 | 1.5 |
| 1 1 7 | 2.2273 | 40.47 | 2 | 110.0 | 0.4 | 45.8 | 1.7 |
| 1 3 3 | 2.1997 | 41.00 | 2 | 343.9 | 3.8 | 62.0 | 3.0 |
| 0 1 −8 | 2.1881 | 41.22 | 2 | 503.9 | 8.0 | 91.6 | 6.5 |
| 3 1 −3 | 2.1770 | 41.44 | 2 | 130.0 | 0.5 | 43.8 | 1.5 |
| 2 −3 0 | 2.1713 | 41.56 | 2 | 454.4 | 6.4 | 62.0 | 2.9 |
| 0 1 8 | 2.1618 | 41.75 | 2 | 148.9 | 0.7 | 47.2 | 1.7 |
| 2 2 4 | 2.1484 | 42.02 | 2 | 349.4 | 3.7 | 70.3 | 3.7 |
| 2 −1 6 | 2.1351 | 42.30 | 2 | 315.9 | 3.0 | 96.5 | 6.9 |
| −2 3 2 | 2.1348 | 42.30 | 2 | 272.5 | 2.2 | 78.0 | 4.5 |
| 3 0 3 | 2.1303 | 42.40 | 2 | 243.7 | 1.8 | 85.7 | 5.4 |
| 1 2 −7 | 2.1247 | 42.51 | 2 | 206.4 | 1.3 | 32.9 | 0.8 |
| −1 2 7 | 2.1207 | 42.60 | 2 | 445.1 | 5.8 | 83.7 | 5.1 |
| 3 0 −5 | 2.0929 | 43.19 | 2 | 387.8 | 4.3 | 95.2 | 6.4 |
| −3 2 1 | 2.0916 | 43.22 | 2 | 140.3 | 0.6 | 41.8 | 1.2 |
| −2 2 6 | 2.0913 | 43.23 | 2 | 259.4 | 1.9 | 85.3 | 5.2 |
| 2 −3 2 | 2.0887 | 43.28 | 2 | 229.4 | 1.5 | 15.0 | 0.2 |
| 1 3 −5 | 2.0665 | 43.77 | 2 | 459.6 | 5.8 | 99.8 | 6.9 |
| 2 3 0 | 2.0563 | 44.00 | 2 | 80.1 | 0.2 | 66.0 | 3.0 |
| 1 −2 7 | 2.0531 | 44.07 | 2 | 213.3 | 1.2 | 36.7 | 0.9 |
| 2 2 −6 | 2.0531 | 44.07 | 2 | 212.4 | 1.2 | 72.7 | 3.6 |
| 1 −3 5 | 2.0454 | 44.25 | 2 | 224.9 | 1.4 | 55.4 | 2.1 |
| 2 3 −2 | 2.0414 | 44.34 | 2 | 271.6 | 2.0 | 13.7 | 0.1 |
| −3 2 3 | 2.0242 | 44.73 | 2 | 174.2 | 0.8 | 84.7 | 4.8 |
| 2 0 −8 | 2.0123 | 45.01 | 2 | 346.4 | 3.1 | 48.3 | 1.5 |
| 0 3 −6 | 2.0021 | 45.26 | 2 | 373.7 | 3.6 | 67.7 | 3.0 |
| 1 2 7 | 1.9830 | 45.72 | 2 | 339.3 | 2.9 | 88.4 | 5.0 |
| 0 2 −8 | 1.9812 | 45.76 | 2 | 276.7 | 1.9 | 45.9 | 1.4 |
| 2 3 2 | 1.9709 | 46.01 | 2 | 203.0 | 1.0 | 76.5 | 3.7 |
| 0 4 0 | 1.9670 | 46.11 | 2 | 480.3 | 5.6 | 82.1 | 4.3 |
| 2 −1 7 | 1.9532 | 46.45 | 2 | 228.6 | 1.3 | 58.7 | 2.2 |
| 3 2 −3 | 1.9441 | 46.69 | 2 | 181.7 | 0.8 | 55.6 | 1.9 |
| 0 2 8 | 1.9425 | 46.72 | 2 | 392.2 | 3.6 | 59.0 | 2.2 |
| 2 3 −4 | 1.9322 | 46.99 | 2 | 288.3 | 1.9 | 89.9 | 5.0 |
| 2 −3 4 | 1.9219 | 47.26 | 2 | 265.3 | 1.6 | 53.6 | 1.7 |
| 3 −2 3 | 1.9214 | 47.27 | 2 | 274.3 | 1.7 | 62.3 | 2.4 |
| 0 4 2 | 1.9131 | 47.49 | 2 | 258.9 | 1.5 | 32.3 | 0.6 |
| 1 4 −1 | 1.8686 | 48.69 | 2 | 165.0 | 0.6 | 48.1 | 1.3 |
| 3 2 3 | 1.8285 | 49.83 | 2 | 400.1 | 3.3 | 55.7 | 1.7 |
| 3 1 5 | 1.8160 | 50.20 | 2 | 242.3 | 1.2 | 58.0 | 1.8 |
| 1 1 9 | 1.8159 | 50.20 | 2 | 102.3 | 0.2 | 52.3 | 1.5 |
| 1 4 −3 | 1.8112 | 50.34 | 2 | 149.0 | 0.4 | 49.2 | 1.3 |
| −2 2 8 | 1.8003 | 50.67 | 2 | 514.0 | 5.2 | 134.4 | 9.8 |
| 2 −1 8 | 1.7932 | 50.88 | 2 | 457.0 | 4.1 | 105.7 | 6.0 |
| 3 1 −7 | 1.7922 | 50.91 | 2 | 180.5 | 0.6 | 60.5 | 2.0 |
| 1 −3 7 | 1.7853 | 51.12 | 2 | 47.1 | 0.0 | 50.7 | 1.4 |
| 2 2 −8 | 1.7830 | 51.19 | 2 | 315.9 | 1.9 | 64.4 | 2.2 |
| −3 3 3 | 1.7686 | 51.64 | 2 | 236.2 | 1.1 | 52.4 | 1.4 |
| 2 3 −6 | 1.7674 | 51.68 | 2 | 495.8 | 4.6 | 110.9 | 6.4 |
| 2 −4 0 | 1.7647 | 51.76 | 2 | 279.3 | 1.5 | 81.5 | 3.5 |
| 4 −1 0 | 1.7576 | 51.99 | 2 | 333.9 | 2.1 | 57.9 | 1.7 |
| 2 1 8 | 1.7562 | 52.03 | 2 | 230.5 | 1.0 | 48.6 | 1.2 |
| 4 0 −4 | 1.7220 | 53.15 | 2 | 417.6 | 3.1 | 69.1 | 2.4 |
| 4 0 2 | 1.7112 | 53.51 | 2 | 246.6 | 1.1 | 51.7 | 1.3 |
| −1 4 5 | 1.7044 | 53.74 | 2 | 121.0 | 0.3 | 50.9 | 1.3 |
| −2 4 4 | 1.6633 | 55.18 | 2 | 341.7 | 1.9 | 43.5 | 0.9 |
| 2 1 −10 | 1.6507 | 55.63 | 2 | 300.9 | 1.4 | 41.2 | 0.8 |
| 1 4 5 | 1.6275 | 56.50 | 2 | 194.6 | 0.6 | 80.1 | 2.9 |
| 2 4 −4 | 1.6143 | 57.00 | 2 | 225.2 | 0.8 | 61.0 | 1.7 |
| 4 0 −6 | 1.6124 | 57.08 | 2 | 419.6 | 2.6 | 66.1 | 2.0 |
| 4 2 −2 | 1.5934 | 57.82 | 2 | 299.9 | 1.3 | 55.8 | 1.4 |
| 4 −1 4 | 1.5841 | 58.19 | 2 | 311.2 | 1.4 | 32.8 | 0.5 |
| 0 5 2 | 1.5444 | 59.84 | 2 | 361.5 | 1.8 | 42.0 | 0.7 |
| 4 2 2 | 1.5364 | 60.18 | 2 | 363.3 | 1.8 | 37.3 | 0.6 |
| −3 3 7 | 1.5337 | 60.30 | 2 | 326.2 | 1.4 | 70.6 | 2.0 |
| 2 −3 8 | 1.5304 | 60.44 | 2 | 317.2 | 1.3 | 45.5 | 0.8 |
| 2 −1 10 | 1.5304 | 60.44 | 2 | 17.4 | 0.0 | 71.7 | 2.1 |
| 4 −3 0 | 1.5133 | 61.20 | 2 | 362.6 | 1.7 | 25.5 | 0.3 |
| −1 5 3 | 1.5066 | 61.50 | 2 | 355.0 | 1.6 | 48.7 | 0.9 |
| 0 1 −12 | 1.4879 | 62.36 | 2 | 299.2 | 1.1 | 58.1 | 1.3 |
| 4 0 −8 | 1.4801 | 62.72 | 2 | 306.4 | 1.1 | 57.0 | 1.3 |
| 2 1 −12 | 1.4231 | 65.54 | 2 | 421.3 | 2.0 | 87.7 | 2.8 |
| 3 4 −5 | 1.4075 | 66.36 | 2 | 151.2 | 0.2 | 67.6 | 1.6 |
| 2 5 −2 | 1.4068 | 66.40 | 2 | 326.5 | 1.1 | 61.1 | 1.3 |
| 2 −5 4 | 1.3888 | 67.38 | 2 | 306.7 | 1.0 | 69.1 | 1.7 |
| 1 5 5 | 1.3781 | 67.97 | 2 | 282.9 | 0.8 | 68.7 | 1.6 |

## Limits

As a test, six supercells were drawn from the harmonic phonons' own distribution of displacements, with zero-point motion. This is the rms force that the harmonic constants miss in them, as a share of the whole, at the first of 100, 300 and 600 K where it passes 40%. The test's supercell is smaller than the phonons', and has harmonic constants of its own. A large share need not shift an element's mean frequency much.

| T (K) | All atoms of S15 | H | Zn | Rb | Cs | Au |
| --- | --- | --- | --- | --- | --- | --- |
| 100 | 75% | 78% | 43% | 44% | 43% | 45% |

Texture, absorption, anomalous scattering and diffuse scattering are left out. The peaks' angles have no error bar, since the learned potential's relaxed structure is too far from DFT's for their lines to be compared. For these phonons DFT's structure of S15 was relaxed afresh in the learned potential, which changed it by 0.2% in volume and up to 0.32 Å in an atom's place. Only the thermal motion and expansion come from the result, which can differ from the search's structure too. In S15 75% of the rms force at 100 K isn't harmonic, so its values at that temperature and above are rough. No separate long-range electric term is added to the phonons, so the splitting of longitudinal from transverse optical modes is missing at Γ and rough near it. Ordinary hydrogen gives neutrons a large incoherent background, and the deuteride's strengths would differ.
